# Polymorphs under pressure: Sn5PbCO4, polymorph S52

DFT here is VASP in r²SCAN+rVV10.

The nominal charges in Sn5PbCO4 are Sn +2, Pb +2, C -4 and O -2.

## The polymorphs of Sn5PbCO4 under pressure

Pressure favours the denser polymorph, since its free energy rises at a rate equal to its volume. All are counted from S52, which has the lowest free energy at 300 K among those calculated in DFT, though it need not have the lowest static energy. To first order, one that lies ΔF above it and differs in volume by ΔV overtakes it at P = −ΔF/ΔV, where one GPa times one Å³ is 6.2415 meV. The static energy ΔE gives a second estimate, without vibrations or the orderings' entropy.

No new runs are needed for this. A static energy is that of the polymorph's lowest state, as it was relaxed for the ranking in r²SCAN+rVV10, with no spin–orbit coupling, and a volume is the mean over its states by their shares at 300 K. The free energies are those of the polymorphs' ranking, which adds the learned potential's harmonic vibrations and the orderings' entropy to DFT's energies. A relaxation settles a volume only roughly, so a ΔV within a chosen 0.5%, here 0.106 Å³/atom, is taken to leave the crossing unresolved.

| polymorph | volume (Å³/atom) | ΔV (Å³/atom) | ΔF at 300 K (meV/atom) | static ΔE (meV/atom) | crossing at 300 K (GPa) | static crossing (GPa) |
| --- | --- | --- | --- | --- | --- | --- |
| S52 | 21.188 | 0.000 | 0.00 | 0.00 | — | — |
| F1 | 21.192 | +0.004 | +1.73 | +2.55 | unresolved | unresolved |
| F2 | 21.214 | +0.026 | +2.55 | +3.30 | unresolved | unresolved |
| F3 | 21.188 | 0.000 | +3.97 | +4.44 | unresolved | unresolved |
| S105 | 21.369 | +0.181 | +4.01 | +4.06 | none | none |
| S48 | 21.253 | +0.065 | +5.05 | +5.35 | unresolved | unresolved |
| S291 | 23.596 | +2.408 | +7.25 | +19.66 | none | none |
| S219 | 23.617 | +2.429 | +7.48 | +20.47 | none | none |
| S140 | 23.375 | +2.187 | +7.79 | +18.98 | none | none |
| S252 | 23.549 | +2.361 | +8.07 | +20.60 | none | none |
| S363 | 23.647 | +2.459 | +8.40 | +21.98 | none | none |
| S258 | 23.337 | +2.149 | +8.71 | +21.25 | none | none |
| S299 | 23.000 | +1.812 | +9.07 | +21.56 | none | none |
| S585 | 22.227 | +1.039 | +13.32 | +25.31 | none | none |
| S532 | 22.121 | +0.933 | +17.89 | +30.93 | none | none |

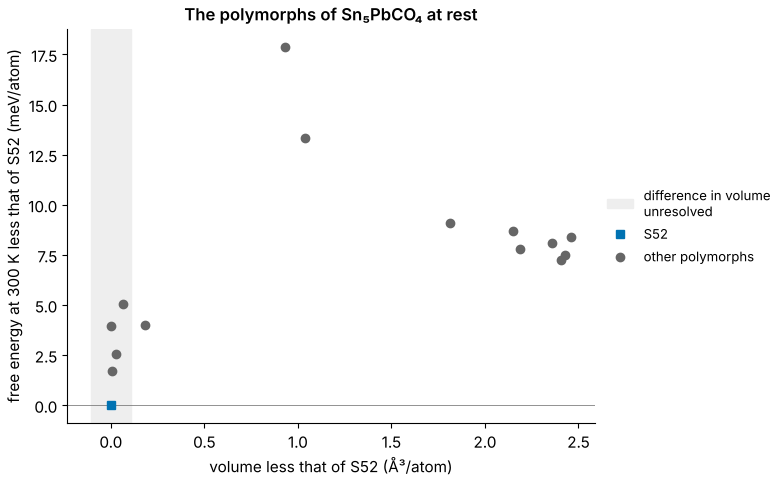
Each polymorph's free energy at 300 K against its static volume, both counted from those of S52. Pressure favours the points to the left.

First order neglects that two polymorphs may compress differently, so it holds only at a pressure that is small beside the bulk modulus. That of S52 is 20.0 GPa, and the order is followed to a fifth of it, 4.0 GPa. No polymorph that is more than 0.5% denser overtakes S52 at 300 K up to 4.0 GPa. Allowing for a volume that is up to 0.106 Å³/atom smaller than calculated, F1 might overtake S52 below 4.0 GPa.

### How far to trust it

The thermal terms are the learned potential's and harmonic, which is poor for a polymorph with soft modes, and nothing here measures their error. The volumes are static ones at rest, so thermal expansion is left out. Only polymorphs that were calculated in DFT are compared, so a denser one that is high at rest would be missed, and so would decomposition into other compounds.
